# Photoelasticity: In4TeCl16, polymorph S8

The nominal charges in In4TeCl16 are In +3, Te +4 and Cl -1.

The modes are from r²SCAN+rVV10, and the response to a field from r²SCAN, in our DFT code.

A strain changes the refractive indices. The photoelastic tensor p is the slope of the inverse of ε∞ against the strain.

The relaxed cell was strained in each of the six ways, in both senses, with the atoms held at their fractional places. The stress in GPa, positive in tension, and the forces in eV/Å are from r²SCAN+rVV10 on a mesh of 4×3×2 k-points. ε∞ is from r²SCAN on a mesh of 3×2×1. Shears are engineering strains, and tensors are listed as xx, yy, zz, yz, xz and xy. Our DFT code returned:

```
strain xx +1%
stress 0.6616 0.3721 0.3452 0.0000 -0.0187 0.0000
ε∞ 2.764515 2.944869 3.237780 0.000000 -0.020505 0.000000
Cl1 -0.09601 0.03689 -0.02235
Cl2 -0.10132 -0.04170 -0.02381
Cl3 0.11698 -0.00005 -0.04043
Cl4 0.09600 0.03689 0.02235
Cl5 -0.09232 -0.04035 -0.02358
Cl6 -0.08812 0.04518 -0.02333
Cl7 0.08812 0.04518 0.02333
Cl8 0.09232 -0.04035 0.02358
Cl9 0.10005 -0.08047 -0.04782
Cl10 -0.10057 0.08201 0.04736
Cl11 -0.06337 0.01895 -0.03949
Cl12 0.06423 -0.01960 0.03904
Cl13 -0.09199 -0.04079 -0.02247
Cl14 -0.08978 -0.04200 -0.02414
Cl15 0.10920 -0.00065 -0.04218
Cl16 0.09017 0.04078 0.02326
Cl17 -0.11698 -0.00005 0.04043
Cl18 -0.10684 -0.00014 0.04395
Cl19 0.09227 0.04124 0.02227
Cl20 0.10992 0.00093 -0.04088
Cl21 -0.09227 0.04124 -0.02227
Cl22 -0.10993 0.00093 0.04088
Cl23 0.10684 -0.00014 -0.04396
Cl24 0.10132 -0.04170 0.02381
Cl25 0.08978 -0.04200 0.02414
Cl26 0.09199 -0.04079 0.02247
Cl27 -0.09017 0.04078 -0.02326
Cl28 -0.10920 -0.00065 0.04218
Cl29 0.10056 0.08199 -0.04735
Cl30 0.06336 0.01894 0.03947
Cl31 -0.06424 -0.01961 -0.03906
Cl32 -0.10005 -0.08049 0.04783
In1 0.00229 0.00448 0.00119
In2 0.00172 -0.00256 -0.00046
In3 -0.00228 0.00448 -0.00119
In4 -0.00172 -0.00256 0.00046
In5 -0.00175 0.00356 -0.00048
In6 -0.00153 -0.00534 -0.00203
In7 0.00153 -0.00534 0.00203
In8 0.00176 0.00356 0.00047
Te1 0.00002 0.11709 0.00001
Te2 0.00002 -0.11778 0.00001

strain xx -1%
stress -0.6838 -0.4005 -0.3708 0.0000 0.0216 0.0000
ε∞ 2.780761 2.959865 3.252690 0.000000 -0.017813 0.000000
Cl1 0.09852 -0.03839 0.02302
Cl2 0.10359 0.04384 0.02546
Cl3 -0.12070 0.00021 0.04262
Cl4 -0.09852 -0.03839 -0.02301
Cl5 0.09412 0.04318 0.02350
Cl6 0.09008 -0.04786 0.02381
Cl7 -0.09009 -0.04786 -0.02381
Cl8 -0.09412 0.04318 -0.02350
Cl9 -0.09973 0.08420 0.04880
Cl10 0.09965 -0.08574 -0.04824
Cl11 0.06417 -0.01973 0.04110
Cl12 -0.06544 0.02137 -0.03973
Cl13 0.09342 0.04294 0.02320
Cl14 0.09098 0.04421 0.02419
Cl15 -0.11195 0.00097 0.04479
Cl16 -0.09162 -0.04298 -0.02393
Cl17 0.12070 0.00020 -0.04262
Cl18 0.10999 0.00000 -0.04707
Cl19 -0.09387 -0.04311 -0.02302
Cl20 -0.11255 -0.00059 0.04405
Cl21 0.09387 -0.04311 0.02302
Cl22 0.11255 -0.00059 -0.04405
Cl23 -0.10999 0.00001 0.04707
Cl24 -0.10359 0.04384 -0.02546
Cl25 -0.09098 0.04421 -0.02419
Cl26 -0.09342 0.04294 -0.02320
Cl27 0.09162 -0.04298 0.02393
Cl28 0.11195 0.00097 -0.04479
Cl29 -0.09966 -0.08575 0.04824
Cl30 -0.06418 -0.01973 -0.04111
Cl31 0.06544 0.02137 0.03973
Cl32 0.09972 0.08420 -0.04879
In1 -0.00279 -0.00434 -0.00203
In2 -0.00218 0.00275 -0.00049
In3 0.00279 -0.00434 0.00203
In4 0.00218 0.00275 0.00049
In5 0.00188 -0.00395 0.00139
In6 0.00075 0.00371 0.00199
In7 -0.00075 0.00371 -0.00199
In8 -0.00187 -0.00395 -0.00139
Te1 0.00001 -0.11862 0.00000
Te2 0.00001 0.11724 0.00000

strain yy +1%
stress 0.3720 0.7379 0.3038 0.0000 -0.0916 0.0000
ε∞ 2.763622 2.955523 3.237269 0.000000 -0.017327 0.000000
Cl1 -0.05068 0.05516 -0.00811
Cl2 -0.05078 -0.05498 -0.00823
Cl3 0.07647 -0.00187 -0.03929
Cl4 0.05068 0.05516 0.00811
Cl5 -0.05042 -0.05732 -0.00850
Cl6 -0.05117 0.06025 -0.00881
Cl7 0.05117 0.06025 0.00881
Cl8 0.05042 -0.05732 0.00850
Cl9 0.08477 -0.12576 -0.05223
Cl10 -0.08534 0.12684 0.05207
Cl11 -0.02993 0.03001 -0.00716
Cl12 0.02906 -0.02858 0.00813
Cl13 -0.05115 -0.05575 -0.00547
Cl14 -0.05093 -0.05902 -0.00584
Cl15 0.07584 -0.00223 -0.04194
Cl16 0.05076 0.05825 0.00538
Cl17 -0.07647 -0.00187 0.03929
Cl18 -0.07579 0.00210 0.04048
Cl19 0.05082 0.05656 0.00525
Cl20 0.07605 0.00066 -0.04125
Cl21 -0.05082 0.05656 -0.00525
Cl22 -0.07605 0.00066 0.04125
Cl23 0.07578 0.00210 -0.04048
Cl24 0.05078 -0.05498 0.00823
Cl25 0.05093 -0.05902 0.00584
Cl26 0.05115 -0.05575 0.00547
Cl27 -0.05076 0.05825 -0.00538
Cl28 -0.07584 -0.00224 0.04194
Cl29 0.08533 0.12682 -0.05206
Cl30 0.02992 0.03001 0.00715
Cl31 -0.02907 -0.02859 -0.00814
Cl32 -0.08477 -0.12577 0.05224
In1 -0.00150 0.06240 0.00054
In2 -0.00181 -0.06175 0.00095
In3 0.00151 0.06240 -0.00054
In4 0.00181 -0.06174 -0.00095
In5 0.00071 0.06020 -0.00084
In6 -0.00009 -0.06307 0.00067
In7 0.00009 -0.06307 -0.00067
In8 -0.00071 0.06020 0.00084
Te1 0.00002 0.17396 0.00001
Te2 0.00002 -0.17814 0.00001

strain yy -1%
stress -0.4006 -0.7877 -0.3210 0.0000 0.1061 0.0000
ε∞ 2.781613 2.949331 3.253075 0.000000 -0.020882 0.000000
Cl1 0.05368 -0.05848 0.00653
Cl2 0.05301 0.05807 0.00751
Cl3 -0.08245 0.00261 0.04208
Cl4 -0.05368 -0.05848 -0.00653
Cl5 0.05307 0.06176 0.00608
Cl6 0.05437 -0.06407 0.00704
Cl7 -0.05437 -0.06407 -0.00704
Cl8 -0.05307 0.06176 -0.00608
Cl9 -0.08683 0.13092 0.05369
Cl10 0.08691 -0.13184 -0.05346
Cl11 0.03243 -0.03342 0.00624
Cl12 -0.03171 0.03270 -0.00643
Cl13 0.05363 0.05924 0.00393
Cl14 0.05330 0.06278 0.00346
Cl15 -0.08161 0.00297 0.04517
Cl16 -0.05332 -0.06202 -0.00371
Cl17 0.08245 0.00261 -0.04208
Cl18 0.08229 -0.00285 -0.04419
Cl19 -0.05344 -0.05975 -0.00365
Cl20 -0.08168 -0.00070 0.04505
Cl21 0.05344 -0.05975 0.00365
Cl22 0.08168 -0.00070 -0.04505
Cl23 -0.08229 -0.00285 0.04418
Cl24 -0.05302 0.05807 -0.00751
Cl25 -0.05330 0.06278 -0.00346
Cl26 -0.05363 0.05924 -0.00393
Cl27 0.05332 -0.06202 0.00372
Cl28 0.08161 0.00297 -0.04517
Cl29 -0.08691 -0.13185 0.05347
Cl30 -0.03243 -0.03342 -0.00624
Cl31 0.03170 0.03270 0.00642
Cl32 0.08683 0.13091 -0.05368
In1 0.00092 -0.06544 -0.00120
In2 0.00137 0.06544 -0.00187
In3 -0.00092 -0.06544 0.00120
In4 -0.00137 0.06544 0.00187
In5 -0.00055 -0.06372 0.00176
In6 -0.00045 0.06457 -0.00099
In7 0.00045 0.06457 0.00100
In8 0.00055 -0.06372 -0.00176
Te1 0.00001 -0.17458 0.00000
Te2 0.00001 0.17708 0.00000

strain zz +1%
stress 0.3458 0.3031 0.7823 0.0000 0.0941 0.0000
ε∞ 2.765459 2.947904 3.251846 0.000000 -0.020771 0.000000
Cl1 -0.06487 0.03070 -0.05224
Cl2 -0.06422 -0.02879 -0.05289
Cl3 0.04240 -0.00018 -0.04388
Cl4 0.06487 0.03070 0.05224
Cl5 -0.06410 -0.02993 -0.05290
Cl6 -0.06500 0.02953 -0.05621
Cl7 0.06500 0.02953 0.05621
Cl8 0.06410 -0.02993 0.05290
Cl9 0.03471 -0.04145 -0.04078
Cl10 -0.03628 0.04206 0.04078
Cl11 -0.07244 0.01455 -0.10476
Cl12 0.07128 -0.01347 0.10387
Cl13 -0.06366 -0.02922 -0.05547
Cl14 -0.06275 -0.02932 -0.05617
Cl15 0.04322 -0.00070 -0.04410
Cl16 0.06337 0.02869 0.05721
Cl17 -0.04240 -0.00018 0.04388
Cl18 -0.04104 0.00098 0.04652
Cl19 0.06367 0.02913 0.05633
Cl20 0.04328 0.00108 -0.04397
Cl21 -0.06367 0.02913 -0.05633
Cl22 -0.04328 0.00108 0.04397
Cl23 0.04104 0.00098 -0.04652
Cl24 0.06422 -0.02879 0.05288
Cl25 0.06275 -0.02932 0.05617
Cl26 0.06366 -0.02922 0.05547
Cl27 -0.06337 0.02869 -0.05721
Cl28 -0.04322 -0.00070 0.04410
Cl29 0.03628 0.04206 -0.04078
Cl30 0.07244 0.01455 0.10476
Cl31 -0.07127 -0.01346 -0.10386
Cl32 -0.03471 -0.04145 0.04078
In1 -0.00155 -0.06771 -0.00296
In2 0.00021 0.06479 -0.00158
In3 0.00155 -0.06771 0.00296
In4 -0.00021 0.06479 0.00158
In5 -0.00027 -0.06604 0.00016
In6 -0.00090 0.06640 0.00261
In7 0.00090 0.06640 -0.00261
In8 0.00027 -0.06604 -0.00016
Te1 0.00000 0.01530 0.00000
Te2 0.00000 -0.01751 0.00000

strain zz -1%
stress -0.3704 -0.3218 -0.8433 0.0000 -0.1200 0.0000
ε∞ 2.779768 2.956740 3.238694 0.000000 -0.017620 0.000000
Cl1 0.07037 -0.03110 0.05979
Cl2 0.06894 0.02902 0.06104
Cl3 -0.04316 0.00046 0.04471
Cl4 -0.07037 -0.03110 -0.05979
Cl5 0.06916 0.03110 0.05966
Cl6 0.07064 -0.03007 0.06414
Cl7 -0.07064 -0.03007 -0.06415
Cl8 -0.06916 0.03110 -0.05966
Cl9 -0.03198 0.04280 0.03979
Cl10 0.03298 -0.04322 -0.03969
Cl11 0.07958 -0.01462 0.11376
Cl12 -0.07862 0.01439 -0.11200
Cl13 0.06862 0.02982 0.06311
Cl14 0.06751 0.02987 0.06320
Cl15 -0.04376 0.00104 0.04511
Cl16 -0.06842 -0.02921 -0.06497
Cl17 0.04316 0.00046 -0.04471
Cl18 0.04211 -0.00122 -0.04809
Cl19 -0.06877 -0.02945 -0.06399
Cl20 -0.04363 -0.00077 0.04563
Cl21 0.06878 -0.02945 0.06399
Cl22 0.04363 -0.00077 -0.04563
Cl23 -0.04211 -0.00121 0.04809
Cl24 -0.06894 0.02902 -0.06104
Cl25 -0.06751 0.02987 -0.06320
Cl26 -0.06862 0.02982 -0.06311
Cl27 0.06842 -0.02921 0.06497
Cl28 0.04376 0.00104 -0.04511
Cl29 -0.03297 -0.04320 0.03969
Cl30 -0.07957 -0.01462 -0.11374
Cl31 0.07863 0.01440 0.11202
Cl32 0.03199 0.04281 -0.03980
In1 0.00114 0.07067 0.00267
In2 -0.00068 -0.06724 0.00090
In3 -0.00114 0.07067 -0.00267
In4 0.00068 -0.06724 -0.00090
In5 0.00033 0.06835 0.00064
In6 -0.00005 -0.07073 -0.00345
In7 0.00005 -0.07073 0.00345
In8 -0.00034 0.06835 -0.00064
Te1 -0.00001 -0.01050 -0.00001
Te2 -0.00001 0.01064 -0.00001

strain yz +2%
stress -0.0089 -0.0097 -0.0156 0.4426 0.0047 -0.2014
ε∞ 2.772652 2.951628 3.244734 0.011427 -0.018695 0.005676
Cl1 -0.02441 0.00655 0.02485
Cl2 0.02284 0.00464 -0.02456
Cl3 -0.00210 -0.05069 0.00152
Cl4 -0.02745 -0.00864 0.02450
Cl5 0.02639 0.00725 -0.02509
Cl6 -0.02046 0.00267 0.02532
Cl7 -0.02343 -0.00506 0.02546
Cl8 0.02375 -0.00414 -0.02442
Cl9 0.07980 -0.10518 -0.09008
Cl10 -0.08062 0.10591 0.09201
Cl11 -0.02343 -0.00820 -0.01033
Cl12 0.02467 0.00775 0.01222
Cl13 0.02338 0.01095 -0.02633
Cl14 0.02124 0.01011 -0.02544
Cl15 -0.00196 -0.05631 0.00165
Cl16 -0.02362 -0.01136 0.02573
Cl17 0.00170 0.05122 -0.00187
Cl18 0.00257 0.04871 -0.00203
Cl19 -0.02264 -0.00989 0.02500
Cl20 -0.00023 -0.05554 0.00183
Cl21 -0.02030 0.00797 0.02525
Cl22 0.00300 0.05569 -0.00248
Cl23 -0.00202 -0.04911 0.00205
Cl24 0.02069 -0.00296 -0.02569
Cl25 0.01919 -0.00775 -0.02458
Cl26 0.02114 -0.00881 -0.02655
Cl27 -0.02131 0.00910 0.02566
Cl28 0.00152 0.05679 -0.00202
Cl29 -0.08338 -0.11215 0.09348
Cl30 -0.02542 0.00602 -0.01043
Cl31 0.02697 -0.00479 0.01171
Cl32 0.08324 0.11166 -0.09196
In1 0.01494 -0.00117 -0.12389
In2 -0.00733 0.00250 0.12380
In3 0.01544 0.00328 -0.12307
In4 -0.00692 -0.00372 0.12478
In5 0.00991 0.00246 -0.12249
In6 -0.01796 -0.00261 0.12234
In7 -0.01720 -0.00104 0.12243
In8 0.00997 -0.00105 -0.12357
Te1 -0.14693 -0.00165 0.03203
Te2 0.14675 0.00060 -0.03672

strain yz -2%
stress -0.0089 -0.0097 -0.0156 -0.4426 0.0047 0.2014
ε∞ 2.772773 2.951931 3.245018 -0.012111 -0.019076 -0.000166
Cl1 0.02745 -0.00864 -0.02450
Cl2 -0.02069 -0.00296 0.02570
Cl3 -0.00170 0.05122 0.00187
Cl4 0.02441 0.00655 -0.02485
Cl5 -0.02375 -0.00414 0.02442
Cl6 0.02343 -0.00506 -0.02546
Cl7 0.02046 0.00267 -0.02532
Cl8 -0.02639 0.00725 0.02508
Cl9 -0.08324 0.11166 0.09196
Cl10 0.08338 -0.11214 -0.09348
Cl11 0.02541 0.00602 0.01043
Cl12 -0.02697 -0.00478 -0.01171
Cl13 -0.02114 -0.00881 0.02655
Cl14 -0.01919 -0.00775 0.02458
Cl15 -0.00152 0.05679 0.00202
Cl16 0.02131 0.00910 -0.02566
Cl17 0.00210 -0.05069 -0.00151
Cl18 0.00202 -0.04911 -0.00205
Cl19 0.02030 0.00797 -0.02525
Cl20 -0.00300 0.05569 0.00248
Cl21 0.02264 -0.00989 -0.02500
Cl22 0.00023 -0.05554 -0.00183
Cl23 -0.00257 0.04871 0.00203
Cl24 -0.02284 0.00463 0.02456
Cl25 -0.02124 0.01011 0.02544
Cl26 -0.02338 0.01094 0.02633
Cl27 0.02362 -0.01136 -0.02573
Cl28 0.00196 -0.05631 -0.00165
Cl29 0.08062 0.10591 -0.09200
Cl30 0.02343 -0.00820 0.01033
Cl31 -0.02467 0.00775 -0.01222
Cl32 -0.07980 -0.10518 0.09008
In1 -0.01545 0.00328 0.12307
In2 0.00692 -0.00373 -0.12478
In3 -0.01494 -0.00116 0.12388
In4 0.00733 0.00249 -0.12380
In5 -0.00997 -0.00105 0.12357
In6 0.01720 -0.00104 -0.12243
In7 0.01796 -0.00261 -0.12234
In8 -0.00991 0.00246 0.12249
Te1 0.14694 -0.00165 -0.03203
Te2 -0.14675 0.00060 0.03672

strain xz +2%
stress -0.0640 -0.2115 0.1887 0.0000 0.5225 0.0000
ε∞ 2.771972 2.954505 3.246349 0.000000 -0.010213 0.000000
Cl1 -0.02942 -0.00860 -0.08152
Cl2 -0.03318 0.01230 -0.08320
Cl3 -0.07593 -0.00211 0.06476
Cl4 0.02942 -0.00860 0.08152
Cl5 -0.03351 0.01014 -0.08300
Cl6 -0.03387 -0.01306 -0.08469
Cl7 0.03387 -0.01306 0.08469
Cl8 0.03351 0.01014 0.08300
Cl9 -0.10558 0.09268 0.07699
Cl10 0.10373 -0.09275 -0.07722
Cl11 -0.08188 0.00398 -0.12583
Cl12 0.07821 -0.00350 0.12366
Cl13 -0.03262 0.00975 -0.07990
Cl14 -0.03514 0.00823 -0.07793
Cl15 -0.08190 0.00026 0.06505
Cl16 0.03407 -0.01001 0.08005
Cl17 0.07593 -0.00211 -0.06476
Cl18 0.08176 0.00283 -0.06117
Cl19 0.03098 -0.00987 0.08062
Cl20 -0.07879 0.00266 0.06320
Cl21 -0.03098 -0.00987 -0.08062
Cl22 0.07879 0.00266 -0.06320
Cl23 -0.08176 0.00283 0.06117
Cl24 0.03319 0.01230 0.08320
Cl25 0.03514 0.00823 0.07793
Cl26 0.03262 0.00975 0.07990
Cl27 -0.03407 -0.01001 -0.08005
Cl28 0.08190 0.00026 -0.06505
Cl29 -0.10373 -0.09274 0.07722
Cl30 0.08188 0.00399 0.12583
Cl31 -0.07821 -0.00350 -0.12365
Cl32 0.10559 0.09269 -0.07699
In1 0.00010 -0.04486 -0.00387
In2 0.00078 0.04430 -0.00135
In3 -0.00010 -0.04486 0.00387
In4 -0.00078 0.04430 0.00135
In5 0.00016 -0.04452 0.00178
In6 -0.00218 0.04296 0.00141
In7 0.00218 0.04296 -0.00141
In8 -0.00016 -0.04452 -0.00178
Te1 -0.00001 -0.16132 0.00000
Te2 -0.00001 0.15968 0.00000

strain xz -2%
stress 0.0165 0.1835 -0.2396 0.0000 -0.5388 0.0000
ε∞ 2.773662 2.949574 3.243716 0.000000 -0.027820 0.000000
Cl1 0.04003 0.00624 0.08630
Cl2 0.04352 -0.00995 0.08950
Cl3 0.06936 0.00235 -0.06376
Cl4 -0.04003 0.00624 -0.08630
Cl5 0.04335 -0.00666 0.08701
Cl6 0.04392 0.01015 0.08932
Cl7 -0.04392 0.01015 -0.08932
Cl8 -0.04334 -0.00666 -0.08701
Cl9 0.10230 -0.08670 -0.07549
Cl10 -0.10103 0.08684 0.07587
Cl11 0.09252 -0.00547 0.13830
Cl12 -0.08868 0.00583 -0.13513
Cl13 0.04186 -0.00717 0.08570
Cl14 0.04387 -0.00559 0.08298
Cl15 0.07586 0.00005 -0.06365
Cl16 -0.04310 0.00742 -0.08573
Cl17 -0.06936 0.00235 0.06376
Cl18 -0.07567 -0.00312 0.05815
Cl19 -0.04036 0.00770 -0.08649
Cl20 0.07316 -0.00240 -0.06146
Cl21 0.04037 0.00770 0.08649
Cl22 -0.07315 -0.00240 0.06146
Cl23 0.07567 -0.00311 -0.05814
Cl24 -0.04352 -0.00995 -0.08950
Cl25 -0.04386 -0.00559 -0.08298
Cl26 -0.04186 -0.00717 -0.08570
Cl27 0.04310 0.00742 0.08573
Cl28 -0.07586 0.00004 0.06365
Cl29 0.10104 0.08686 -0.07588
Cl30 -0.09251 -0.00546 -0.13828
Cl31 0.08869 0.00584 0.13515
Cl32 -0.10230 -0.08668 0.07548
In1 -0.00076 0.04875 0.00298
In2 -0.00160 -0.04741 0.00032
In3 0.00076 0.04875 -0.00298
In4 0.00160 -0.04741 -0.00032
In5 0.00018 0.04738 -0.00092
In6 0.00175 -0.04817 -0.00138
In7 -0.00175 -0.04817 0.00138
In8 -0.00018 0.04738 0.00092
Te1 -0.00002 0.15622 -0.00001
Te2 -0.00002 -0.15643 -0.00001

strain xy +2%
stress -0.0294 -0.0308 -0.0162 -0.2018 0.0074 0.5889
ε∞ 2.772594 2.951716 3.244784 0.001531 -0.019128 0.009455
Cl1 0.07552 -0.07915 -0.00417
Cl2 -0.06958 -0.07194 0.00942
Cl3 -0.00928 0.10143 0.00192
Cl4 0.06612 0.07435 -0.00424
Cl5 -0.07309 -0.07057 0.00400
Cl6 0.08612 -0.07945 -0.00901
Cl7 0.07696 0.07304 -0.00913
Cl8 -0.08144 0.07657 0.00454
Cl9 -0.17284 0.17923 0.08054
Cl10 0.17794 -0.18187 -0.08199
Cl11 0.03963 -0.05334 -0.00305
Cl12 -0.04382 0.05441 0.00258
Cl13 -0.07081 -0.07406 0.00457
Cl14 -0.07180 -0.07139 0.00024
Cl15 -0.00762 0.09711 0.00279
Cl16 0.07040 0.07206 -0.00348
Cl17 0.00538 -0.10095 -0.00277
Cl18 0.00860 -0.09628 -0.00206
Cl19 0.07031 0.07105 -0.00287
Cl20 -0.00593 0.09592 0.00514
Cl21 0.07903 -0.07626 -0.00394
Cl22 0.00754 -0.09583 -0.00110
Cl23 -0.00583 0.09594 0.00304
Cl24 -0.07852 0.07745 0.00881
Cl25 -0.08001 0.07702 0.00197
Cl26 -0.07960 0.07952 0.00561
Cl27 0.07902 -0.07739 -0.00451
Cl28 0.00622 -0.09641 -0.00289
Cl29 0.16672 0.16545 -0.07403
Cl30 0.03552 0.04901 -0.00178
Cl31 -0.03912 -0.04930 0.00058
Cl32 -0.16096 -0.16289 0.07244
In1 -0.00745 0.00107 0.07068
In2 0.00076 -0.00183 -0.07149
In3 -0.00688 -0.00489 0.07173
In4 0.00111 0.00543 -0.07041
In5 -0.00291 -0.00477 0.07342
In6 0.00958 0.00004 -0.07428
In7 0.01029 0.00231 -0.07385
In8 -0.00348 0.00106 0.07240
Te1 0.27507 -0.00883 -0.08702
Te2 -0.27686 0.00795 0.09163

strain xy -2%
stress -0.0294 -0.0308 -0.0162 0.2018 0.0074 -0.5889
ε∞ 2.772875 2.951765 3.244764 -0.001764 -0.019055 -0.004435
Cl1 -0.06612 0.07435 0.00424
Cl2 0.07852 0.07745 -0.00881
Cl3 -0.00538 -0.10095 0.00277
Cl4 -0.07552 -0.07915 0.00417
Cl5 0.08144 0.07657 -0.00454
Cl6 -0.07696 0.07304 0.00913
Cl7 -0.08612 -0.07945 0.00901
Cl8 0.07309 -0.07057 -0.00400
Cl9 0.16096 -0.16288 -0.07244
Cl10 -0.16672 0.16545 0.07403
Cl11 -0.03552 0.04901 0.00178
Cl12 0.03912 -0.04930 -0.00058
Cl13 0.07960 0.07952 -0.00561
Cl14 0.08001 0.07702 -0.00197
Cl15 -0.00622 -0.09641 0.00289
Cl16 -0.07902 -0.07739 0.00451
Cl17 0.00928 0.10143 -0.00192
Cl18 0.00582 0.09594 -0.00304
Cl19 -0.07903 -0.07626 0.00394
Cl20 -0.00754 -0.09583 0.00110
Cl21 -0.07031 0.07105 0.00287
Cl22 0.00593 0.09592 -0.00514
Cl23 -0.00860 -0.09628 0.00206
Cl24 0.06958 -0.07194 -0.00942
Cl25 0.07180 -0.07139 -0.00024
Cl26 0.07081 -0.07406 -0.00457
Cl27 -0.07039 0.07206 0.00348
Cl28 0.00762 0.09711 -0.00279
Cl29 -0.17794 -0.18187 0.08199
Cl30 -0.03963 -0.05334 0.00305
Cl31 0.04381 0.05441 -0.00258
Cl32 0.17284 0.17923 -0.08054
In1 0.00688 -0.00489 -0.07173
In2 -0.00111 0.00543 0.07041
In3 0.00745 0.00107 -0.07069
In4 -0.00076 -0.00182 0.07149
In5 0.00348 0.00106 -0.07240
In6 -0.01028 0.00231 0.07386
In7 -0.00957 0.00004 0.07428
In8 0.00291 -0.00477 -0.07343
Te1 -0.27507 -0.00884 0.08702
Te2 0.27686 0.00795 -0.09163
```

For the strain xx, ε∞ xx has the slope (2.764515 − 2.780761)/0.02 = -0.8123. The slope of the inverse is −ε∞⁻¹ (slope) ε∞⁻¹. Here and for the indices, ε∞ is the unstrained one of the permittivity's run, from a mesh of 3×2×1, whose xx, yy, zz, yz, xz and xy are 2.7813, 2.9575, 3.2503, 0.0000, -0.0206, 0.0000. With the light's pairs xx, yy, zz, yz, xz and xy as rows and the strains as columns, and averaged over the symmetry, p with the atoms held is:

```
 0.105   0.116   0.093   0.000   0.005   0.000
 0.086  -0.035   0.051   0.000  -0.014   0.000
 0.071   0.075  -0.062   0.000  -0.007   0.000
 0.000   0.000   0.000  -0.061   0.000  -0.009
 0.016  -0.018   0.018   0.000  -0.049   0.000
 0.000   0.000   0.000  -0.018   0.000  -0.042
```

The strain's forces shift the atoms by the inverse of the force constants times those forces, and the Raman tensors turn the shifts into a further change of ε∞, 4π/V times their product. That adds:

```
 0.392   0.172   0.192   0.000   0.011   0.000
 0.203   0.227   0.180   0.000   0.000   0.000
 0.180   0.125   0.213   0.000   0.017   0.000
 0.000   0.000   0.000   0.033   0.000  -0.009
 0.003   0.001   0.019   0.000   0.053   0.000
 0.000   0.000   0.000  -0.016   0.000   0.070
```

So the whole tensor is:

```
 0.497   0.288   0.285   0.000   0.016   0.000
 0.288   0.192   0.230   0.000  -0.014   0.000
 0.251   0.199   0.151   0.000   0.011   0.000
 0.000   0.000   0.000  -0.028   0.000  -0.018
 0.019  -0.017   0.036   0.000   0.004   0.000
 0.000   0.000   0.000  -0.034   0.000   0.027
```

The strain yy was repeated from a mesh of 4×3×2, which returned these values of ε∞ for its two senses:

```
2.772657 2.959395 3.242101 0.000000 -0.018730 0.000000
2.790605 2.953441 3.257951 0.000000 -0.022296 0.000000
```

Its largest entry is p₁₁ = 0.497. The entries with the atoms held miss the crystal's symmetry by up to 0.0010, the tests of the frequencies move the ions' part by up to 0.0004, and the Raman tensors' error by up to 0.0081. That repeat moves its column by up to 0.0014. In quadrature, and rounded up, that is ±0.009. The cutoff and the size of the strains weren't tested.

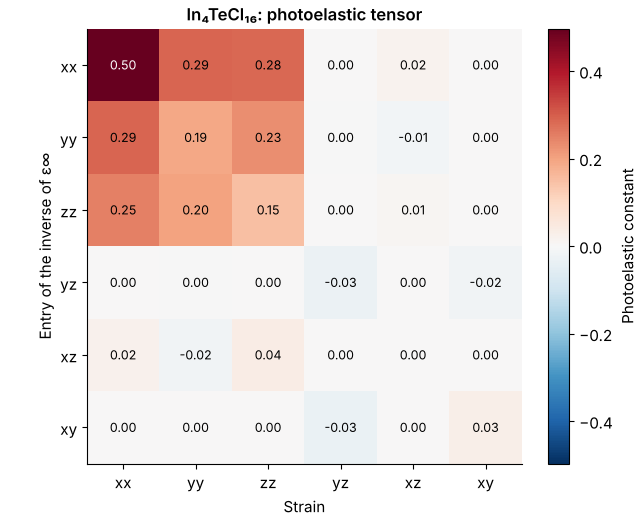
The photoelastic constants of polymorph S8 of In4TeCl16, with the atoms free: the change of each entry of the inverse of ε∞ for each strain.

The same stresses and forces give the elastic constants in GPa, with the atoms free:

```
15.8   2.7   3.5   0.0   0.7   0.0
 2.7  29.4  12.0   0.0  -0.9   0.0
 3.5  12.0  32.0   0.0  -0.9   0.0
 0.0   0.0   0.0   8.3   0.0  -0.6
 0.7  -0.9  -0.9   0.0   4.1   0.0
 0.0   0.0   0.0  -0.6   0.0   2.9
```

Their inverse gives the strains for a pressure of 1 GPa as -5.5958, -2.1912, -1.6845, 0.0000, 0.0640, 0.0000%. Through p, ε∞ then changes by 0.30082, 0.21190 and 0.22085 along x, y and z, and over 2n that is 0.09019, 0.06161 and 0.06125 in the index for each GPa.

Sound bends light in proportion to n⁶p²/ρv³. The density ρ is 3039 kg/m³, and the speed v of a compression along each axis, taken as √(C/ρ) with that axis's own constant, is 2277, 3112 and 3247 m/s. With the light's polarisation as rows and the sound's direction as columns, the figures in 10⁻¹⁵ s³/kg are:

```
148.14   19.47   16.76
 60.02   10.37   13.16
 60.08   14.90    7.50
```

That leaves out the coupling to shear waves along an axis of low symmetry.

The error bars are numerical, and rounded up. They leave out the functional's own error, which is usually the larger, and all effects of temperature.

These are this log's own runs. The modes and the unstrained crystal's tensors are from those of the earlier logs, whose wall times name their builds.

```
Our DFT code, r²SCAN+rVV10, the stress and forces of a strained cell: 42 atoms (C2 at rest), 4×3×2 k-points, 500 eV, 20 s (median of 12 runs) on one NVIDIA H100 GPU
Our DFT code, r²SCAN, ε∞ of a strained cell: 42 atoms (C2 at rest), 3×2×1 k-points, 500 eV, 48 s (median of 12 runs) on one NVIDIA H100 GPU
Our DFT code, r²SCAN, ε∞ of a strained cell, from a finer mesh: 42 atoms (C2 at rest), 4×3×2 k-points, 500 eV, 145 s (median of 2 runs) on one NVIDIA H100 GPU
```
